# Growing a film: the amorphous limit and substrates: GdHoScSnBr11, polymorph F1

The nominal charges in GdHoScSnBr11 are Gd +3, Ho +3, Sc +3, Sn +2 and Br -1.

Five copies of S1, of 120 atoms each, were melted in the learned potential at 2000 K, which is superheated and no melting point, and held there for 8 ps. Each liquid was relaxed as it stood, and also cooled from 1500 to 400 K at 34.4 K/ps and then relaxed.

To melt it, the crystal was expanded and heated in steps. The slowest element's mean square displacement in each step, as the median of the five, and then in each held liquid over its second half:
```
1200 K  0.65 Å²
1600 K  3.35 Å²
2000 K  4.89 Å²
in the liquids: 6.0 7.0 6.5 7.4 7.7 Å²
```

Energies in meV/atom at 0 K. Strongest Bragg peak (S1 has 0.90; above 0.5 not counted as a glass). Share of the nominal anions bonded to another one.
```
melt  quench   E - E(S1)  V/V(S1)  Bragg peak  paired anions
   1  at once      +84.1     1.12        0.12           0.00
   2  at once      +96.2     1.12        0.11           0.00
   3  at once      +97.4     1.11        0.10           0.00
   4  at once      +82.1     1.14        0.23           0.00
   5  at once      +94.3     1.14        0.13           0.00
   1  cooled       +70.1     1.20        0.12           0.00
   2  cooled       +65.5     1.20        0.12           0.00
   3  cooled       +60.4     1.16        0.14           0.00
   4  cooled       +86.8     1.25        0.13           0.00
   5  cooled       +65.7     1.17        0.17           0.00
at once: 5 glasses, lowest +82.1, mean +90.8, standard deviation 7.2
cooled: 5 glasses, lowest +60.4, mean +69.7, standard deviation 10.2
```

The samples are small and were cooled in picoseconds, so a real amorphous film would lie lower, and the limit is an upper bound. The standard deviation is between melts, and leaves out the error of the potential. Only lattices were compared, with nothing calculated of the interface or of reactions at it. Matches in large cells often arise by chance.

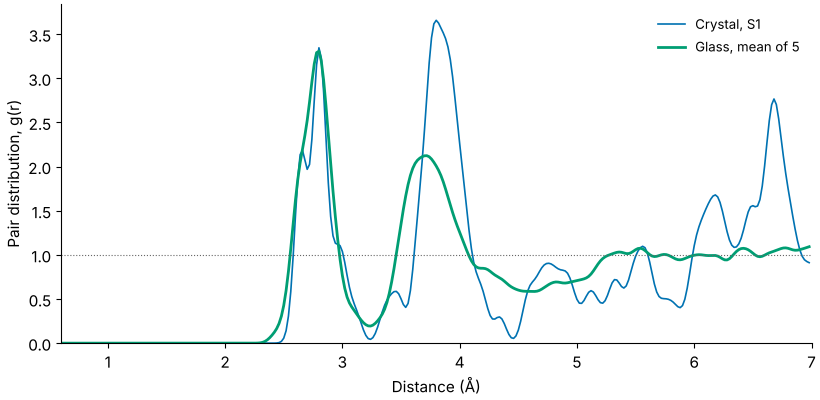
The pair distribution of all atoms in S1 and in the cooled glasses, broadened by 0.05 Å.

Each close polymorph's matches follow. Planes are indexed in the conventional cell on the first line, and a positive strain stretches the film.

```
F1: P-1, a b c 6.743 15.455 18.135, angles 93.2 97.9 97.3, from DFT, at this ordering's positions with shared sites taken as one
substrate  face        film plane  cells, film:substrate  area (Å²)  film's strains (%)
CaF2       (1 1 0)     (0 0 1)                       1:5      103.6  +2.15 -1.91
Si         (1 1 0)     (0 0 1)                       1:5      104.4  +2.57 -1.52
GaP        (1 1 0)     (0 0 1)                       1:5      104.6  +2.65 -1.43
Cu         (1 1 1)     (0 0 1)                      1:19      104.3  +2.82 -1.86
substrates that match: 4 of 29
```

```
S382: P1, a b c 6.982 7.251 10.645, angles 95.0 100.8 109.1, from DFT
substrates that match: 0 of 29
```

```
S354: P1, a b c 6.727 7.933 18.014, angles 83.0 80.4 72.9, from DFT
substrate  face        film plane  cells, film:substrate  area (Å²)  film's strains (%)
Cu         (1 1 1)     (0 0 1)                      2:18       98.8  -0.21 -2.89
BaF2       (1 1 1)     (0 0 1)                       2:6       98.8  -0.24 -2.92
substrates that match: 2 of 29
```

```
S347: P1, a b c 7.971 12.677 17.998, angles 82.6 83.1 90.0, from DFT
substrates that match: 0 of 29
```

```
S400: P1, a b c 11.216 12.208 15.862, angles 71.0 69.4 73.5, from DFT
substrates that match: 0 of 29
```

```
S474: P1, a b c 7.283 7.934 8.699, angles 77.6 82.3 74.7, from DFT
substrate  face        film plane  cells, film:substrate  area (Å²)  film's strains (%)
MgO        (1 1 1)     (1 0 0)                       1:9       68.3  +2.89 -1.51
Ge         (1 1 1)     (0 0 1)                       2:8      110.7  +0.86 -1.49
GaAs       (1 1 1)     (0 0 1)                       2:8      110.6  +0.77 -1.57
substrates that match: 3 of 29
```

```
S374: P1, a b c 7.888 8.974 13.009, angles 87.4 90.0 90.0, from DFT
substrate  face        film plane  cells, film:substrate  area (Å²)  film's strains (%)
CdTe       (1 1 1)     (0 0 1)                       1:4       73.7  +2.81 +1.29
GaP        (1 1 1)     (0 1 0)                       1:8      102.5  +2.42 -2.48
Si         (1 1 1)     (0 1 0)                       1:8      102.3  +2.33 -2.56
Au         (1 1 1)     (0 1 0)                      1:14      102.1  +2.21 -2.68
CaF2       (1 1 1)     (0 1 0)                       1:8      101.5  +1.92 -2.95
NdGaO3     (1 0 1)     (0 1 1)                       1:2      119.2  -0.29 -1.98
substrates that match: 7 of 29, the first 6 shown
```

```
S373: P1, a b c 7.889 9.808 13.103, angles 92.4 90.0 113.7, from DFT
substrate  face        film plane  cells, film:substrate  area (Å²)  film's strains (%)
GaP        (1 1 1)     (0 1 0)                       1:8      102.5  +1.68 -2.50
Si         (1 1 1)     (0 1 0)                       1:8      102.3  +1.59 -2.58
Au         (1 1 1)     (0 1 0)                      1:14      102.1  +1.47 -2.70
CaF2       (1 1 1)     (0 1 0)                       1:8      101.5  +1.19 -2.97
substrates that match: 4 of 29
```

Those substrates' conventional cells, in Å, as relaxed in r²SCAN+rVV10:
```
CaF2     Fm-3m     5.413 5.413 5.413
Si       Fd-3m     5.434 5.434 5.434
GaP      F-43m     5.439 5.439 5.439
Cu       Fm-3m     3.561 3.561 3.561
BaF2     Fm-3m     6.166 6.166 6.166
MgO      Fm-3m     4.187 4.187 4.187
Ge       Fd-3m     5.654 5.654 5.654
GaAs     F-43m     5.649 5.649 5.649
CdTe     F-43m     6.523 6.523 6.523
Au       Fm-3m     4.103 4.103 4.103
NdGaO3   Pnma      5.504 7.711 5.429
```
